# The electronic properties of each polymorph of LiGaPdI4

The nominal charges in LiGaPdI4 are Li +1, Ga +1, Pd +2 and I -1. A search with a learned interatomic potential found its low states, of which a few were chosen to stand for the rest. The states were relaxed in DFT (VASP 6.6.1, r²SCAN+rVV10, PAW, a cutoff of 600 eV, no spin-orbit coupling and no U), keeping their symmetry. They were picked by the potential's energies, as the lowest states of the close polymorphs and of some unlike ones, with samples of the orderings, so some low states are left out. The relaxations used a coarser k-mesh than the final energies and bands. Spins started parallel, so other magnetic orders weren't tried here. A structure is given by its space group, its conventional cell in Å and degrees, and one atom of each site, with its Wyckoff position and fractional coordinates. Wave vectors and meshes refer to the primitive cell that was calculated, which isn't always the one printed. An atom's neighbours are those within 1.2 times the distance of its nearest, with each distance scaled by the two atoms' covalent radii, and any within the sum of those radii.

The states, with their space group (at a looser tolerance than in the listed structures), their energy in meV per atom above the lowest in DFT and in the learned potential, their volume in Å³/atom, and their r²SCAN+rVV10 gap in eV:
S1 (an ordered state), P4322: 0.0, 0.0, 30.77, 0.79 (1.58 in the hybrid)
F2-1 (an ordered state), P1: +4.0, +4.3, 30.78, 0.78 (1.57 in the hybrid)
F3-1 (one ordering of polymorph F3), P1: +5.2, +10.0, 31.04, 1.07 (1.89 in the hybrid)
S41 (an ordered state), Cm: +5.5, +10.4, 30.94, 0.97 (1.79 in the hybrid)
S77 (an ordered state), Cm: +6.1, +11.0, 30.92, 0.96 (1.77 in the hybrid)
F2-2 (an ordering of polymorph F2), P1: +8.1, +8.7, 30.77, 0.77 (1.55 in the hybrid)
S258 (an ordered state), P1: +10.3, +17.3, 31.29, 1.09 (1.90 in the hybrid)
S250 (an ordered state), Pna21: +12.9, +17.2, 32.70, 1.35 (2.19 in the hybrid)
S16 (an ordered state), P-1: +13.0, +9.3, 30.53, 0.84 (1.81 in the hybrid)
S297 (an ordered state), P21: +13.2, +18.3, 31.51, 1.02 (1.87 in the hybrid)
S306 (an ordered state), P1: +14.1, +18.4, 32.46, 1.32 (2.15 in the hybrid)
S251 (an ordered state), P21: +16.6, +17.2, 31.41, 0.91 (1.69 in the hybrid)
S589 (an ordered state), Cc: +19.4, +24.5, 31.27, 1.16 (2.01 in the hybrid)
S622 (an ordered state), Pc: +20.5, +25.2, 31.23, 0.94 (1.80 in the hybrid)
F1-SQS (a special quasirandom structure of polymorph S1), P1: +72.5, +76.4, 31.27, metal, spin-polarised
The hybrid's share of exact exchange is 1/ε∞. For S16, S41, S250, S251, F2-1, S589, S258, F3-1, S306, S297, S622, F2-2 and S77 it was taken from another low structure's ε∞. Any other ordering takes its framework's.

The polymorphs in DFT, with the static energy of the lowest state calculated for each, in meV per atom above the lowest of all and then against the competing mixture:
S1: 0.0, +69.3
F2-1: +4.0, +73.3
F3: +5.2, +74.5
S41: +5.5, +74.8
S77: +6.1, +75.4
F2: +8.1, +77.4
S258: +10.3, +79.6
S250: +12.9, +82.3
S16: +13.0, +82.3
S297: +13.2, +82.5
S306: +14.1, +83.4
S251: +16.6, +85.9
S589: +19.4, +88.7
S622: +20.5, +89.8
With the potential's free energies shifted by DFT, the lowest polymorph with DFT and its free energy above the products in meV per atom are S1 at +69.9 at 100 K, S1 at +71.6 at 300 K, S1 at +72.8 at 450 K, S1 at +74.0 at 600 K and S258 at +122.7 at 900 K.

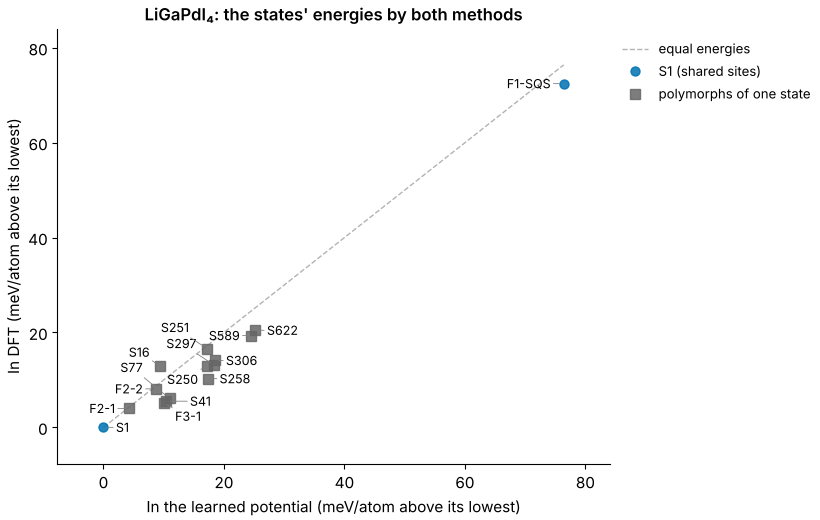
The static energies of the 15 states relaxed in r²SCAN+rVV10 against the learned potential's, by polymorph. Both put S1 lowest. After a common shift the two differ by 2.8 meV/atom, as a root mean square.

## Each polymorph's properties

The polymorphs' properties are for static structures, with no thermal expansion and no shift of the gap by vibrations.

Polymorph S1, from its one ordering with a weight in DFT, S1:
volume: 30.77 Å³/atom
r²SCAN+rVV10 gap: 0.794 eV
r²SCAN+rVV10 direct gap: 0.794 eV
gap in the hybrid: 1.581 eV
mean inverse hole mass: 1.11 per electron mass
mean inverse electron mass: 1.32 per electron mass
framework's ε∞: 6.15

Polymorph F2-1, which is taken as one ordered structure:
volume: 30.78 Å³/atom
r²SCAN+rVV10 gap: 0.784 eV
r²SCAN+rVV10 direct gap: 0.784 eV
gap in the hybrid: 1.566 eV
mean inverse hole mass: 1.11 per electron mass
mean inverse electron mass: 1.42 per electron mass

Polymorph F3, from its one ordering with a weight in DFT, F3-1:
volume: 31.04 Å³/atom
r²SCAN+rVV10 gap: 1.069 eV
r²SCAN+rVV10 direct gap: 1.263 eV
gap in the hybrid: 1.894 eV
mean inverse hole mass: 1.40 per electron mass
mean inverse electron mass: 1.04 per electron mass

Polymorph S41, which is taken as one ordered structure:
volume: 30.94 Å³/atom
r²SCAN+rVV10 gap: 0.971 eV
r²SCAN+rVV10 direct gap: 1.115 eV
gap in the hybrid: 1.794 eV
mean inverse hole mass: 1.41 per electron mass
mean inverse electron mass: 1.44 per electron mass

Polymorph S77, which is taken as one ordered structure:
volume: 30.92 Å³/atom
r²SCAN+rVV10 gap: 0.963 eV
r²SCAN+rVV10 direct gap: 0.963 eV
gap in the hybrid: 1.768 eV
mean inverse hole mass: 1.41 per electron mass
mean inverse electron mass: 1.37 per electron mass

Polymorph F2, from its one ordering with a weight in DFT, F2-2:
volume: 30.77 Å³/atom
r²SCAN+rVV10 gap: 0.773 eV
r²SCAN+rVV10 direct gap: 0.773 eV
gap in the hybrid: 1.554 eV
mean inverse hole mass: 1.07 per electron mass
mean inverse electron mass: 1.33 per electron mass

Polymorph S258, which is taken as one ordered structure:
volume: 31.29 Å³/atom
r²SCAN+rVV10 gap: 1.091 eV
r²SCAN+rVV10 direct gap: 1.159 eV
gap in the hybrid: 1.899 eV
mean inverse hole mass: 1.03 per electron mass
mean inverse electron mass: 1.15 per electron mass

Polymorph S250, which is taken as one ordered structure:
volume: 32.70 Å³/atom
r²SCAN+rVV10 gap: 1.352 eV
r²SCAN+rVV10 direct gap: 1.514 eV
gap in the hybrid: 2.185 eV
mean inverse hole mass: 0.91 per electron mass
mean inverse electron mass: 0.96 per electron mass

Polymorph S16, which is taken as one ordered structure:
volume: 30.53 Å³/atom
r²SCAN+rVV10 gap: 0.836 eV
r²SCAN+rVV10 direct gap: 0.836 eV
gap in the hybrid: 1.812 eV
mean inverse hole mass: 1.80 per electron mass
mean inverse electron mass: 2.45 per electron mass

Polymorph S297, which is taken as one ordered structure:
volume: 31.51 Å³/atom
r²SCAN+rVV10 gap: 1.022 eV
r²SCAN+rVV10 direct gap: 1.150 eV
gap in the hybrid: 1.865 eV
mean inverse hole mass: 1.12 per electron mass
mean inverse electron mass: 1.99 per electron mass

Polymorph S306, which is taken as one ordered structure:
volume: 32.46 Å³/atom
r²SCAN+rVV10 gap: 1.316 eV
r²SCAN+rVV10 direct gap: 1.436 eV
gap in the hybrid: 2.146 eV
mean inverse hole mass: 0.86 per electron mass
mean inverse electron mass: 1.00 per electron mass

Polymorph S251, which is taken as one ordered structure:
volume: 31.41 Å³/atom
r²SCAN+rVV10 gap: 0.905 eV
r²SCAN+rVV10 direct gap: 0.905 eV
gap in the hybrid: 1.687 eV
mean inverse hole mass: 1.06 per electron mass
mean inverse electron mass: 1.28 per electron mass

Polymorph S589, which is taken as one ordered structure:
volume: 31.27 Å³/atom
r²SCAN+rVV10 gap: 1.155 eV
r²SCAN+rVV10 direct gap: 1.214 eV
gap in the hybrid: 2.009 eV
mean inverse hole mass: 1.09 per electron mass
mean inverse electron mass: 1.06 per electron mass

Polymorph S622, which is taken as one ordered structure:
volume: 31.23 Å³/atom
r²SCAN+rVV10 gap: 0.942 eV
r²SCAN+rVV10 direct gap: 0.942 eV
gap in the hybrid: 1.804 eV
mean inverse hole mass: 1.59 per electron mass
mean inverse electron mass: 1.88 per electron mass

The mean density of states of polymorph S1 at 300 K, per eV and atom, every 0.2 eV from -8 eV, with each ordering's valence top or Fermi level at 0:
0.00 0.00 0.00 0.00 0.00 0.02 0.38 0.66 0.32 0.04 0.00 0.00 0.00 0.00 0.00 0.06 0.26 0.43 0.61 1.01 0.96 1.06 1.15 0.89 0.84 0.98 1.27 1.19 1.51 1.18 1.12 1.36 1.10 0.94 0.64 1.13 0.90 0.95 0.74 0.52 0.07 0.00 0.00 0.00 0.04 0.12 0.32 0.54 0.38 0.02 0.00 0.00 0.00 0.00 0.00 0.01 0.13 0.48 0.66 0.32 0.16 0.33 0.66 0.43 0.43 0.60 0.47 0.55 0.60 0.57 0.74 1.00 0.94 1.06 0.88 0.81

The mean density of states of polymorph S1 at 900 K, per eV and atom, every 0.2 eV from -8 eV, with each ordering's valence top or Fermi level at 0:
0.00 0.00 0.00 0.00 0.00 0.02 0.38 0.66 0.32 0.04 0.00 0.00 0.00 0.00 0.00 0.06 0.26 0.43 0.61 1.01 0.96 1.06 1.15 0.89 0.84 0.98 1.27 1.19 1.51 1.18 1.12 1.36 1.10 0.94 0.64 1.13 0.90 0.95 0.74 0.52 0.07 0.00 0.00 0.00 0.04 0.12 0.32 0.54 0.38 0.02 0.00 0.00 0.00 0.00 0.00 0.01 0.13 0.48 0.66 0.32 0.16 0.33 0.66 0.43 0.43 0.60 0.47 0.55 0.60 0.57 0.74 1.00 0.94 1.06 0.88 0.81

The mean density of states of polymorph F3 at 300 K, per eV and atom, every 0.2 eV from -8 eV, with each ordering's valence top or Fermi level at 0:
0.00 0.00 0.00 0.00 0.00 0.01 0.15 0.58 0.65 0.06 0.00 0.00 0.00 0.00 0.00 0.00 0.02 0.20 0.72 0.81 1.17 1.42 1.32 1.12 1.01 0.82 0.97 1.03 1.03 1.13 1.44 1.28 0.86 1.06 0.86 1.06 1.12 1.28 0.80 0.23 0.10 0.00 0.00 0.00 0.00 0.01 0.23 0.51 0.49 0.19 0.00 0.00 0.00 0.00 0.00 0.05 0.17 0.45 0.54 0.36 0.18 0.44 0.46 0.21 0.46 0.74 0.51 0.52 0.55 0.76 0.75 0.78 0.83 0.84 0.92 0.70 0.80

The mean density of states of polymorph F3 at 900 K, per eV and atom, every 0.2 eV from -8 eV, with each ordering's valence top or Fermi level at 0:
0.00 0.00 0.00 0.00 0.00 0.01 0.15 0.58 0.65 0.06 0.00 0.00 0.00 0.00 0.00 0.00 0.02 0.20 0.72 0.81 1.17 1.42 1.32 1.12 1.01 0.82 0.97 1.03 1.03 1.13 1.44 1.28 0.86 1.06 0.86 1.06 1.12 1.28 0.80 0.23 0.10 0.00 0.00 0.00 0.00 0.01 0.23 0.51 0.49 0.19 0.00 0.00 0.00 0.00 0.00 0.05 0.17 0.45 0.54 0.36 0.18 0.44 0.46 0.21 0.46 0.74 0.51 0.52 0.55 0.76 0.75 0.78 0.83 0.84 0.92 0.70 0.80

The mean density of states of polymorph F2 at 300 K, per eV and atom, every 0.2 eV from -8 eV, with each ordering's valence top or Fermi level at 0:
0.00 0.00 0.00 0.00 0.00 0.02 0.29 0.62 0.38 0.12 0.00 0.00 0.00 0.00 0.00 0.05 0.25 0.45 0.61 0.94 0.98 1.07 1.08 0.89 0.80 1.02 1.18 1.14 1.40 1.28 1.13 1.22 1.12 0.98 0.78 1.04 0.91 1.03 0.85 0.55 0.09 0.00 0.00 0.00 0.04 0.11 0.29 0.45 0.44 0.09 0.00 0.00 0.00 0.00 0.00 0.01 0.11 0.38 0.61 0.39 0.25 0.36 0.56 0.48 0.46 0.56 0.53 0.52 0.60 0.59 0.68 0.92

The mean density of states of polymorph F2 at 900 K, per eV and atom, every 0.2 eV from -8 eV, with each ordering's valence top or Fermi level at 0:
0.00 0.00 0.00 0.00 0.00 0.02 0.29 0.62 0.38 0.12 0.00 0.00 0.00 0.00 0.00 0.05 0.25 0.45 0.61 0.94 0.98 1.07 1.08 0.89 0.80 1.02 1.18 1.14 1.40 1.28 1.13 1.22 1.12 0.98 0.78 1.04 0.91 1.03 0.85 0.55 0.09 0.00 0.00 0.00 0.04 0.11 0.29 0.45 0.44 0.09 0.00 0.00 0.00 0.00 0.00 0.01 0.11 0.38 0.61 0.39 0.25 0.36 0.56 0.48 0.46 0.56 0.53 0.52 0.60 0.59 0.68 0.92

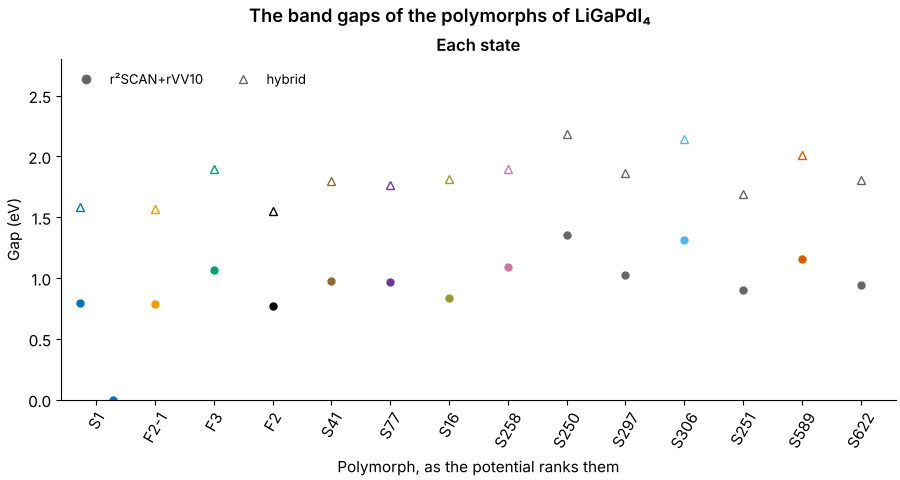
The gaps of each polymorph's states that have DFT, with the hybrid's as triangles (a metal counts as 0); in r²SCAN+rVV10 S1 has 0.79 eV, and its second point is the cell that began quasirandom.

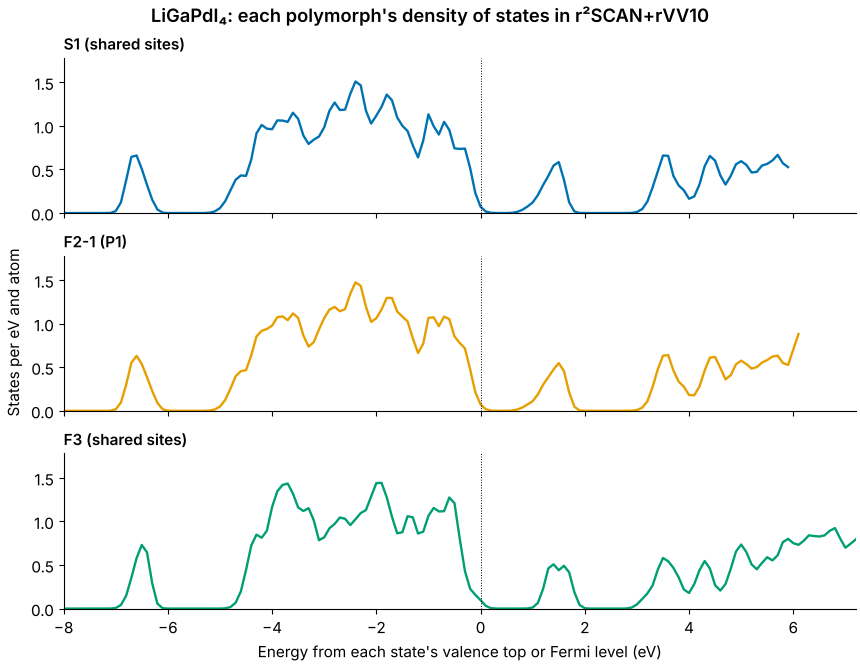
The density of states of S1, F2-1 and F3, the lowest 3 polymorphs in the potential at 300 K that have DFT. Each state's valence top or Fermi level is put at 0, and each is smeared by 0.1 eV.
